# Charges and bonding: GeRh8Au3, polymorph S1

GeRh8Au3 is treated as an alloy, with no charges.

Values are for ordering S1 (I4mm) alone. It stands for 100% of this polymorph's weight at 300 K, which includes any orderings that have no DFT of their own.

Bader's analysis divides space at the surfaces across which the electron density has no gradient, so that each nucleus has a basin. The basins were found in the density of all electrons, rebuilt from the projector-augmented waves, with the weights of Yu and Trinkle in critic2. The smooth valence density was then added up in them, since a grid can't resolve the cusps at the nuclei.

The cell has 48 atoms, and these vectors in Å, which fix the axes x, y and z and all fractional coordinates: a₁ = (0.0000, -3.8489, 0.0000); a₂ = (-3.8489, 0.0000, 0.0000); a₃ = (1.9245, -1.9245, -47.0895). The density is that of r²SCAN+rVV10 in VASP at 600 eV, on a 9×9×1 mesh of k-points, and is tabulated on a grid of 60×60×720 points.

```
       N       E                     dE             d eps       ncg     rms          rms(c)
DAV:   1     0.292933667013E+05    0.29293E+05   -0.41957E+05 32760   0.439E+03
DAV:   2     0.497800473980E+04   -0.24315E+05   -0.23242E+05 24450   0.182E+03
DAV:   3    -0.599750250315E+03   -0.55778E+04   -0.53416E+04 37755   0.852E+02
DAV:   4    -0.164153926598E+04   -0.10418E+04   -0.96380E+03 43785   0.387E+02
DAV:   5    -0.181028924643E+04   -0.16875E+03   -0.15072E+03 45930   0.154E+02
DAV:   6    -0.184365506456E+04   -0.33366E+02   -0.29625E+02 45810   0.637E+01    0.344E+02
DAV:   7    -0.142337457037E+04    0.42028E+03   -0.23207E+02 39030   0.739E+01    0.270E+02
DAV:   8    -0.256657104602E+04   -0.11432E+04   -0.10900E+03 39930   0.239E+02    0.438E+02
DAV:   9    -0.253362638946E+04    0.32945E+02   -0.13675E+03 39180   0.904E+01    0.390E+02
DAV:  10    -0.225492827448E+04    0.27870E+03   -0.85887E+02 41610   0.804E+01    0.373E+02
DAV:  11    -0.213348866245E+04    0.12144E+03   -0.46275E+02 44265   0.539E+01    0.392E+02
DAV:  12    -0.219304818930E+04   -0.59560E+02   -0.21288E+02 41145   0.276E+01    0.433E+02
DAV:  13    -0.170013707942E+04    0.49291E+03   -0.29297E+02 39855   0.471E+01    0.289E+02
DAV:  14    -0.156543363015E+04    0.13470E+03   -0.13930E+02 40590   0.324E+01    0.176E+02
DAV:  15    -0.146314524371E+04    0.10229E+03   -0.10974E+02 43080   0.345E+01    0.115E+02
DAV:  16    -0.142433489775E+04    0.38810E+02   -0.52124E+01 40875   0.239E+01    0.740E+01
DAV:  17    -0.141168623211E+04    0.12649E+02   -0.17158E+01 40560   0.161E+01    0.616E+01
DAV:  18    -0.139448502492E+04    0.17201E+02   -0.30276E+01 38415   0.213E+01    0.465E+01
DAV:  19    -0.139183420339E+04    0.26508E+01   -0.17385E+01 40425   0.135E+01    0.374E+01
DAV:  20    -0.139141594916E+04    0.41825E+00   -0.56067E+00 39750   0.911E+00    0.309E+01
DAV:  21    -0.138849047143E+04    0.29255E+01   -0.91408E+00 37020   0.128E+01    0.273E+01
DAV:  22    -0.138569419747E+04    0.27963E+01   -0.81008E+00 39240   0.117E+01    0.273E+01
DAV:  23    -0.138538915643E+04    0.30504E+00   -0.37816E+00 39030   0.727E+00    0.232E+01
DAV:  24    -0.138545188180E+04   -0.62725E-01   -0.11670E+00 37965   0.553E+00    0.201E+01
DAV:  25    -0.138480582955E+04    0.64605E+00   -0.76002E-01 39345   0.372E+00    0.195E+01
DAV:  26    -0.138447883029E+04    0.32700E+00   -0.97999E-01 39975   0.467E+00    0.175E+01
DAV:  27    -0.138402114992E+04    0.45768E+00   -0.19295E+00 38385   0.440E+00    0.135E+01
DAV:  28    -0.138396515392E+04    0.55996E-01   -0.87914E-01 38775   0.374E+00    0.978E+00
DAV:  29    -0.138398226257E+04   -0.17109E-01   -0.46250E-01 39795   0.255E+00    0.834E+00
DAV:  30    -0.138402940163E+04   -0.47139E-01   -0.43122E-01 37860   0.343E+00    0.745E+00
DAV:  31    -0.138393344859E+04    0.95953E-01   -0.15837E-01 37080   0.209E+00    0.620E+00
DAV:  32    -0.138380868373E+04    0.12476E+00   -0.22135E-01 38070   0.234E+00    0.505E+00
DAV:  33    -0.138380391300E+04    0.47707E-02   -0.14389E-01 40275   0.162E+00    0.458E+00
DAV:  34    -0.138380230703E+04    0.16060E-02   -0.29591E-02 42780   0.586E-01    0.435E+00
DAV:  35    -0.138379387837E+04    0.84287E-02   -0.26931E-02 38505   0.874E-01    0.394E+00
DAV:  36    -0.138375896198E+04    0.34916E-01   -0.69083E-02 37605   0.171E+00    0.288E+00
DAV:  37    -0.138374655153E+04    0.12410E-01   -0.39918E-02 42495   0.106E+00    0.226E+00
DAV:  38    -0.138375225408E+04   -0.57025E-02   -0.13738E-02 43425   0.455E-01    0.229E+00
DAV:  39    -0.138374502220E+04    0.72319E-02   -0.15717E-02 36990   0.632E-01    0.172E+00
DAV:  40    -0.138374039625E+04    0.46260E-02   -0.94675E-03 40200   0.571E-01    0.124E+00
DAV:  41    -0.138373898488E+04    0.14114E-02   -0.28037E-03 41055   0.296E-01    0.107E+00
DAV:  42    -0.138373875967E+04    0.22521E-03   -0.90016E-04 39735   0.134E-01    0.992E-01
DAV:  43    -0.138373638377E+04    0.23759E-02   -0.21960E-03 39870   0.393E-01    0.681E-01
DAV:  44    -0.138373514781E+04    0.12360E-02   -0.60833E-03 40635   0.655E-01    0.392E-01
DAV:  45    -0.138373516041E+04   -0.12606E-04   -0.32456E-03 40845   0.227E-01    0.320E-01
DAV:  46    -0.138373519700E+04   -0.36583E-04   -0.29260E-04 38100   0.685E-02    0.306E-01
DAV:  47    -0.138373520381E+04   -0.68164E-05   -0.24015E-05 16350   0.346E-02
   1 F= -.13837352E+04 E0= -.13836377E+04  d E =-.195086E+00
```

This is critic2's table, with the atoms in order of atomic number. Volumes are in bohr³, each of 0.14818 Å³. The last column has the valence electrons in each basin, and the columns cp, ncp and mult, which label the sites, aren't used. Nor are Pop and Lap, the sums of the whole density and its Laplacian, which the cusps spoil.

```
* Integrated atomic properties
# Integrable properties 1 to 4
# Id   cp   ncp   Name  Z   mult     Volume            Pop             Lap          electrons
  1    1    1      Ge   32  --   8.79927045E+01  3.34807477E+01 -1.55272642E+00  1.34851157E+01
  2    2    2      Ge   32  --   8.09250391E+01  3.30660238E+01  7.20617331E-01  1.34833031E+01
  3    3    3      Ge   32  --   8.24050309E+01  3.17594523E+01 -6.64063762E-01  1.34907147E+01
  4    4    4      Ge   32  --   8.14082768E+01  2.99806876E+01  4.55784574E-02  1.34915455E+01
  5    5    5      Rh   45  --   9.66606953E+01  4.36331637E+01  8.21591763E-01  1.71666713E+01
  6    6    6      Rh   45  --   1.03241089E+02  4.33795230E+01 -1.08892902E+00  1.71012684E+01
  7    7    7      Rh   45  --   9.50102671E+01  5.25140033E+01 -6.35909444E-01  1.69401445E+01
  8    8    8      Rh   45  --   9.70182634E+01  5.89816309E+01  3.42477439E-01  1.72185993E+01
  9    9    9      Rh   45  --   9.56773479E+01  4.34408716E+01 -1.77416284E+00  1.71381200E+01
  10   10   10     Rh   45  --   9.42054838E+01  4.33694122E+01  1.51887514E-01  1.70070256E+01
  11   11   11     Rh   45  --   9.37929969E+01  6.15452279E+01 -2.00261016E+00  1.69980717E+01
  12   12   12     Rh   45  --   9.37238576E+01  4.33164083E+01  7.84313787E-02  1.69963133E+01
  13   13   13     Rh   45  --   9.39334258E+01  4.34001946E+01  8.55722772E-01  1.70026511E+01
  14   14   14     Rh   45  --   9.38874312E+01  4.42122179E+01  1.21393439E+00  1.70017624E+01
  15   15   15     Rh   45  --   9.34913226E+01  5.05128467E+01 -8.85393902E-01  1.69763924E+01
  16   16   16     Rh   45  --   9.68797690E+01  4.35949724E+01  1.96035112E-01  1.72060576E+01
  17   17   17     Rh   45  --   9.37580062E+01  4.35490537E+01  9.22897173E-01  1.69968405E+01
  18   18   18     Rh   45  --   9.40676287E+01  4.32679454E+01 -1.64612539E-01  1.70074430E+01
  19   19   19     Rh   45  --   9.59403242E+01  4.47408335E+01  6.63129642E-01  1.70850222E+01
  20   20   20     Rh   45  --   9.27496924E+01  4.42992568E+01  4.73861248E-02  1.69723697E+01
  21   21   5      Rh   45  --   9.66606953E+01  4.36331637E+01  1.02942242E+00  1.71666713E+01
  22   22   21     Rh   45  --   9.53042195E+01  4.39591933E+01 -6.65559192E-01  1.71277009E+01
  23   23   7      Rh   45  --   9.50102671E+01  5.25140033E+01 -5.35236380E-01  1.69401445E+01
  24   24   8      Rh   45  --   9.70182634E+01  5.89816309E+01  4.16320793E-01  1.72185993E+01
  25   25   10     Rh   45  --   9.42054838E+01  4.33694122E+01  1.94650742E-01  1.70070256E+01
  26   26   22     Rh   45  --   9.37793528E+01  7.59211812E+01 -2.32254159E+00  1.69970490E+01
  27   27   12     Rh   45  --   9.37238576E+01  4.33164083E+01  7.66581042E-02  1.69963133E+01
  28   28   23     Rh   45  --   9.70080022E+01  4.67274967E+01  6.75441032E-01  1.71588429E+01
  29   29   24     Rh   45  --   9.39462323E+01  4.34079098E+01  6.05298395E-01  1.70033253E+01
  30   30   14     Rh   45  --   9.38874312E+01  4.42122179E+01  1.29446636E+00  1.70017624E+01
  31   31   25     Rh   45  --   9.38202014E+01  4.70888267E+01 -4.44901395E-01  1.70103378E+01
  32   32   16     Rh   45  --   9.68797690E+01  4.35949724E+01  2.23671838E-01  1.72060576E+01
  33   33   17     Rh   45  --   9.37580062E+01  4.35490537E+01  9.59666599E-01  1.69968405E+01
  34   34   26     Rh   45  --   9.39931880E+01  4.32711448E+01 -3.36260322E-01  1.70001562E+01
  35   35   19     Rh   45  --   9.59403242E+01  4.47408335E+01  7.63017938E-01  1.70850222E+01
  36   36   27     Rh   45  --   9.27391971E+01  4.44229653E+01  1.60039133E-01  1.69716479E+01
  37   37   28     Au   79  --   1.10721910E+02  7.35250772E+01 -1.21394873E+00  1.89994900E+01
  38   38   29     Au   79  --   1.10101304E+02  7.54951294E+01 -1.59469589E-01  1.90806853E+01
  39   39   30     Au   79  --   1.10531729E+02  1.28137902E+02  9.28919200E+00  1.90000249E+01
  40   40   31     Au   79  --   1.10839883E+02  8.13559482E+01 -9.98231629E-01  1.90130135E+01
  41   41   32     Au   79  --   1.10563949E+02  7.24736343E+01 -8.42014603E-01  1.90018254E+01
  42   42   33     Au   79  --   1.13836466E+02  7.75705951E+01  4.46561358E-01  1.90903815E+01
  43   43   28     Au   79  --   1.10721910E+02  7.35250772E+01 -8.94287201E-01  1.89994900E+01
  44   44   34     Au   79  --   1.10102083E+02  7.58260805E+01 -5.17944862E-01  1.90811107E+01
  45   45   33     Au   79  --   1.13836466E+02  7.75705951E+01  6.02006107E-01  1.90903815E+01
  46   46   35     Au   79  --   1.10522859E+02  7.82643663E+01 -5.12964427E+00  1.89960768E+01
  47   47   36     Au   79  --   1.10829890E+02  9.09728426E+01  6.14421485E-01  1.89927702E+01
  48   48   32     Au   79  --   1.10563949E+02  7.24736343E+01 -5.82075527E-01  1.90018254E+01
------------------------------------------------------------------------------------------------
  Sum                            4.70761554E+03  2.61594577E+03  1.55719881E-12  8.28000004E+02
```

critic2 took 6.2 s, reading the grids included, with 16 threads (AMD EPYC).

The basins hold 828.000 of the cell's 828 valence electrons, and fill 697.60 of its 697.60 Å³. An atom's charge is the valence count that the calculation gives it, less the electrons N in its basin. Its radius is that of a sphere of the basin's volume.

| Site | Atoms | Fractional position | Valence | N | Charge (e) | Volume (Å³) | Radius (Å) |
| --- | --- | --- | --- | --- | --- | --- | --- |
| Ge1 | 1 | 0.903 0.097 0.193 | 14 | 13.485 | +0.515 | 13.04 | 1.46 |
| Ge2 | 1 | 0.866 0.134 0.268 | 14 | 13.483 | +0.517 | 11.99 | 1.42 |
| Ge3 | 1 | 0.287 0.713 0.425 | 14 | 13.491 | +0.509 | 12.21 | 1.43 |
| Ge4 | 1 | 0.326 0.674 0.348 | 14 | 13.492 | +0.508 | 12.06 | 1.42 |
| Rh1 | 2 | 0.346 0.154 0.308 | 17 | 17.167 | -0.167 | 14.32 | 1.51 |
| Rh2 | 1 | 0.407 0.593 0.187 | 17 | 17.101 | -0.101 | 15.30 | 1.54 |
| Rh3 | 2 | 0.568 0.932 0.864 | 17 | 16.940 | +0.060 | 14.08 | 1.50 |
| Rh4 | 2 | 0.385 0.115 0.229 | 17 | 17.219 | -0.219 | 14.38 | 1.51 |
| Rh5 | 1 | 0.827 0.173 0.346 | 17 | 17.138 | -0.138 | 14.18 | 1.50 |
| Rh6 | 2 | 0.608 0.892 0.785 | 17 | 17.007 | -0.007 | 13.96 | 1.49 |
| Rh7 | 1 | 0.167 0.833 0.665 | 17 | 16.998 | +0.002 | 13.90 | 1.49 |
| Rh8 | 2 | 0.727 0.773 0.545 | 17 | 16.996 | +0.004 | 13.89 | 1.49 |
| Rh9 | 1 | 0.128 0.872 0.745 | 17 | 17.003 | -0.003 | 13.92 | 1.49 |
| Rh10 | 2 | 0.687 0.813 0.625 | 17 | 17.002 | -0.002 | 13.91 | 1.49 |
| Rh11 | 1 | 0.247 0.753 0.506 | 17 | 16.976 | +0.024 | 13.85 | 1.49 |
| Rh12 | 2 | 0.807 0.693 0.386 | 17 | 17.206 | -0.206 | 14.36 | 1.51 |
| Rh13 | 2 | 0.648 0.852 0.705 | 17 | 16.997 | +0.003 | 13.89 | 1.49 |
| Rh14 | 1 | 0.207 0.793 0.585 | 17 | 17.007 | -0.007 | 13.94 | 1.49 |
| Rh15 | 2 | 0.767 0.733 0.466 | 17 | 17.085 | -0.085 | 14.22 | 1.50 |
| Rh16 | 1 | 0.088 0.912 0.825 | 17 | 16.972 | +0.028 | 13.74 | 1.49 |
| Rh17 | 1 | 0.366 0.634 0.269 | 17 | 17.128 | -0.128 | 14.12 | 1.50 |
| Rh18 | 1 | 0.667 0.333 0.665 | 17 | 16.997 | +0.003 | 13.90 | 1.49 |
| Rh19 | 1 | 0.787 0.213 0.426 | 17 | 17.159 | -0.159 | 14.38 | 1.51 |
| Rh20 | 1 | 0.628 0.372 0.745 | 17 | 17.003 | -0.003 | 13.92 | 1.49 |
| Rh21 | 1 | 0.747 0.253 0.506 | 17 | 17.010 | -0.010 | 13.90 | 1.49 |
| Rh22 | 1 | 0.707 0.293 0.585 | 17 | 17.000 | 0.000 | 13.93 | 1.49 |
| Rh23 | 1 | 0.588 0.412 0.825 | 17 | 16.972 | +0.028 | 13.74 | 1.49 |
| Au1 | 2 | 0.476 0.024 0.049 | 19 | 19.000 | 0.000 | 16.41 | 1.58 |
| Au2 | 1 | 0.046 0.954 0.908 | 19 | 19.081 | -0.081 | 16.32 | 1.57 |
| Au3 | 1 | 0.999 0.001 0.002 | 19 | 19.000 | 0.000 | 16.38 | 1.58 |
| Au4 | 1 | 0.953 0.047 0.095 | 19 | 19.013 | -0.013 | 16.42 | 1.58 |
| Au5 | 2 | 0.523 0.977 0.955 | 19 | 19.002 | -0.002 | 16.38 | 1.58 |
| Au6 | 2 | 0.429 0.071 0.143 | 19 | 19.090 | -0.090 | 16.87 | 1.59 |
| Au7 | 1 | 0.546 0.454 0.908 | 19 | 19.081 | -0.081 | 16.32 | 1.57 |
| Au8 | 1 | 0.499 0.501 0.002 | 19 | 18.996 | +0.004 | 16.38 | 1.58 |
| Au9 | 1 | 0.452 0.548 0.097 | 19 | 18.993 | +0.007 | 16.42 | 1.58 |

For an error bar the charges were found again in r²SCAN with lighter settings: 500 eV, a 6×6×1 mesh, a grid of 48×48×576 points and no rVV10.

```
* Integrated atomic properties
# Integrable properties 1 to 4
# Id   cp   ncp   Name  Z   mult     Volume            Pop             Lap          electrons
  1    1    1      Ge   32  --   8.74838386E+01  2.99701086E+01 -3.55387604E-01  1.34655441E+01
  2    2    2      Ge   32  --   8.01915346E+01  2.98895051E+01 -1.16583905E+00  1.34537959E+01
  3    3    3      Ge   32  --   8.16834003E+01  3.27253134E+01 -1.92625362E-01  1.34610292E+01
  4    4    4      Ge   32  --   8.07532971E+01  2.98436052E+01  1.32561945E+00  1.34648633E+01
  5    5    5      Rh   45  --   9.69088625E+01  4.33296711E+01 -2.84546500E+00  1.71764334E+01
  6    6    6      Rh   45  --   1.03632752E+02  4.24845611E+01  1.49343630E+00  1.71163234E+01
  7    7    7      Rh   45  --   9.51219060E+01  4.28587644E+01  2.81239662E-01  1.69443131E+01
  8    8    8      Rh   45  --   9.72514601E+01  4.33084017E+01 -2.34864617E+00  1.72276299E+01
  9    9    9      Rh   45  --   9.58831939E+01  4.29063297E+01 -1.93946186E+00  1.71473770E+01
  10   10   10     Rh   45  --   9.42066486E+01  5.05568488E+01 -2.18573067E-01  1.70068296E+01
  11   11   11     Rh   45  --   9.38021564E+01  1.00904651E+02  5.38640864E-02  1.69975618E+01
  12   12   12     Rh   45  --   9.37247874E+01  5.82069041E+01  2.00081892E-02  1.69956226E+01
  13   13   13     Rh   45  --   9.39363631E+01  6.11713413E+01 -1.58170637E-01  1.70029744E+01
  14   14   14     Rh   45  --   9.38906268E+01  7.43955495E+01  8.60123057E-01  1.70021197E+01
  15   15   15     Rh   45  --   9.34334044E+01  4.66183779E+01  4.53063563E-01  1.69741537E+01
  16   16   16     Rh   45  --   9.70970539E+01  4.31894504E+01  5.89269913E-01  1.72150197E+01
  17   17   17     Rh   45  --   9.37641601E+01  7.93185237E+01 -9.02229899E-01  1.69975704E+01
  18   18   18     Rh   45  --   9.40814176E+01  5.34090881E+01  4.15402467E-01  1.70090277E+01
  19   19   19     Rh   45  --   9.60902734E+01  4.42079434E+01 -2.01571647E-02  1.70909434E+01
  20   20   20     Rh   45  --   9.27098975E+01  4.57829319E+01 -1.35561800E+00  1.69707090E+01
  21   21   5      Rh   45  --   9.69088625E+01  4.33296711E+01  1.95351384E+00  1.71764334E+01
  22   22   21     Rh   45  --   9.54814574E+01  4.28707186E+01  3.09458893E+00  1.71340440E+01
  23   23   7      Rh   45  --   9.51219060E+01  4.28587644E+01  3.94518964E-01  1.69443131E+01
  24   24   8      Rh   45  --   9.72514601E+01  4.33084017E+01  6.41966477E-01  1.72276299E+01
  25   25   10     Rh   45  --   9.42066486E+01  5.05568488E+01 -1.94208569E-01  1.70068296E+01
  26   26   22     Rh   45  --   9.37960212E+01  7.66475462E+01 -5.35995324E-01  1.69974374E+01
  27   27   12     Rh   45  --   9.37247874E+01  5.82069041E+01  1.17063311E-01  1.69956226E+01
  28   28   23     Rh   45  --   9.72448593E+01  4.32617657E+01 -2.63384188E-01  1.71689861E+01
  29   29   24     Rh   45  --   9.39513201E+01  6.12419856E+01  2.36799351E-01  1.70031840E+01
  30   30   14     Rh   45  --   9.38906268E+01  7.43955495E+01  7.89645756E-01  1.70021197E+01
  31   31   25     Rh   45  --   9.38011739E+01  4.40896585E+01  7.16562711E-01  1.70093576E+01
  32   32   16     Rh   45  --   9.70970539E+01  4.31894504E+01  1.36683567E+00  1.72150197E+01
  33   33   17     Rh   45  --   9.37641601E+01  7.93185237E+01 -8.79930754E-01  1.69975704E+01
  34   34   26     Rh   45  --   9.39960789E+01  7.91333610E+01  1.85458749E+00  1.70009014E+01
  35   35   19     Rh   45  --   9.60902734E+01  4.42079434E+01 -3.58837102E-01  1.70909434E+01
  36   36   27     Rh   45  --   9.26896604E+01  4.55899821E+01 -1.39378969E+00  1.69702502E+01
  37   37   28     Au   79  --   1.10739406E+02  9.21541303E+01  1.42537259E+00  1.89997669E+01
  38   38   29     Au   79  --   1.10014734E+02  8.60419435E+01 -7.32671620E-01  1.90776135E+01
  39   39   30     Au   79  --   1.10530487E+02  1.46393656E+02  4.52571037E+00  1.89992891E+01
  40   40   31     Au   79  --   1.10826007E+02  7.24213767E+01  1.07145140E+00  1.90121634E+01
  41   41   32     Au   79  --   1.10583336E+02  1.54004111E+02 -9.12934033E-01  1.90032941E+01
  42   42   33     Au   79  --   1.13803972E+02  7.19859771E+01 -1.00614443E+00  1.90902414E+01
  43   43   28     Au   79  --   1.10739406E+02  9.21541303E+01  6.08866533E-01  1.89997669E+01
  44   44   34     Au   79  --   1.09995606E+02  8.64858440E+01 -1.07011903E+00  1.90769695E+01
  45   45   33     Au   79  --   1.13803972E+02  7.19859771E+01  8.92056676E-01  1.90902414E+01
  46   46   35     Au   79  --   1.10507095E+02  1.11268770E+02 -4.79594274E+00  1.89947705E+01
  47   47   36     Au   79  --   1.10824802E+02  7.41371100E+01 -5.88808866E-01  1.89921380E+01
  48   48   32     Au   79  --   1.10583336E+02  1.54004111E+02 -9.46626587E-01  1.90032941E+01
------------------------------------------------------------------------------------------------
  Sum                            4.70761554E+03  3.08032208E+03 -1.10805809E-11  8.28000033E+02
```

critic2 took 5.7 s, reading the grids included, with 16 threads (AMD EPYC).

The error bar is the size of the change in each element's mean. It covers the settings, but neither the functional nor the choice of how to divide space.

| Element | First run (e) | Lighter settings (e) | ± |
| --- | --- | --- | --- |
| Ge | +0.512 | +0.539 | 0.026 |
| Rh | -0.053 | -0.057 | 0.004 |
| Au | -0.029 | -0.028 | 0.001 |

Hirshfeld's rule divides space otherwise. It shares the density at each point among the atoms in proportion to their free, neutral densities, and usually gives smaller charges. Here it was applied to the smooth valence density of the first run.

```
* Integrated atomic properties
# Integrable properties 1 to 4
# Id   cp   ncp   Name  Z   mult     Volume            Pop             Lap          electrons
  1    1    1      Ge   32  --   9.81265476E+01  3.40058822E+01  1.74991846E+00  1.39662417E+01
  2    2    2      Ge   32  --   8.92474432E+01  3.35688636E+01  1.65358126E+00  1.39357835E+01
  3    3    3      Ge   32  --   9.08488129E+01  3.22563776E+01  1.62295426E+00  1.39389632E+01
  4    4    4      Ge   32  --   8.96916331E+01  3.04794070E+01  1.65695954E+00  1.39399505E+01
  5    5    5      Rh   45  --   9.39132165E+01  4.34700409E+01 -5.47988975E-01  1.70194889E+01
  6    6    6      Rh   45  --   1.02871255E+02  4.33449602E+01 -2.04105521E-01  1.70777937E+01
  7    7    7      Rh   45  --   9.72827047E+01  5.26204183E+01  2.93423455E-01  1.70431873E+01
  8    8    8      Rh   45  --   9.38043832E+01  5.87730692E+01 -6.49597991E-01  1.70306629E+01
  9    9    9      Rh   45  --   9.34828585E+01  4.33065715E+01 -4.99058005E-01  1.70192444E+01
  10   10   10     Rh   45  --   9.40725563E+01  4.33640275E+01 -6.54500134E-03  1.70016510E+01
  11   11   11     Rh   45  --   9.38221132E+01  6.15467523E+01 -2.69259754E-02  1.69994290E+01
  12   12   12     Rh   45  --   9.37613417E+01  4.33180767E+01  8.94630817E-03  1.69977674E+01
  13   13   13     Rh   45  --   9.39018315E+01  4.33984271E+01 -2.49480954E-03  1.70009066E+01
  14   14   14     Rh   45  --   9.38727936E+01  4.42113740E+01  2.64494384E-02  1.70009288E+01
  15   15   15     Rh   45  --   9.37495165E+01  5.05246963E+01 -7.34761711E-03  1.69884093E+01
  16   16   16     Rh   45  --   9.35142531E+01  4.33939982E+01 -5.99669268E-01  1.70236793E+01
  17   17   17     Rh   45  --   9.38060213E+01  4.35513830E+01  3.65029832E-02  1.69991920E+01
  18   18   18     Rh   45  --   9.39593037E+01  4.32626930E+01 -8.68271553E-03  1.70025058E+01
  19   19   19     Rh   45  --   9.44883080E+01  4.46578133E+01 -2.61823464E-01  1.70097415E+01
  20   20   20     Rh   45  --   9.32520703E+01  4.43202486E+01  5.81458262E-02  1.69932956E+01
  21   21   5      Rh   45  --   9.39132165E+01  4.34700409E+01 -5.47989519E-01  1.70194889E+01
  22   22   21     Rh   45  --   9.32398833E+01  4.38288922E+01 -4.52523344E-01  1.70126569E+01
  23   23   7      Rh   45  --   9.72827047E+01  5.26204183E+01  2.93422369E-01  1.70431873E+01
  24   24   8      Rh   45  --   9.38043832E+01  5.87730692E+01 -6.49597677E-01  1.70306629E+01
  25   25   10     Rh   45  --   9.40725563E+01  4.33640275E+01 -6.54500033E-03  1.70016510E+01
  26   26   22     Rh   45  --   9.38264495E+01  7.59236078E+01 -8.96708718E-02  1.69992793E+01
  27   27   12     Rh   45  --   9.37613417E+01  4.33180767E+01  8.94595381E-03  1.69977674E+01
  28   28   23     Rh   45  --   9.45512120E+01  4.65824607E+01 -5.14035239E-01  1.70289324E+01
  29   29   24     Rh   45  --   9.39005127E+01  4.34054988E+01 -2.68452953E-03  1.70009218E+01
  30   30   14     Rh   45  --   9.38727936E+01  4.42113740E+01  2.64507670E-02  1.70009288E+01
  31   31   25     Rh   45  --   9.37071824E+01  4.70829217E+01 -1.36253179E-02  1.70046083E+01
  32   32   16     Rh   45  --   9.35142531E+01  4.33939982E+01 -5.99669477E-01  1.70236793E+01
  33   33   17     Rh   45  --   9.38060213E+01  4.35513830E+01  3.65027133E-02  1.69991920E+01
  34   34   26     Rh   45  --   9.39556939E+01  4.32695235E+01 -2.14806603E-03  1.69988857E+01
  35   35   19     Rh   45  --   9.44883080E+01  4.46578133E+01 -2.61823359E-01  1.70097415E+01
  36   36   27     Rh   45  --   9.32525625E+01  4.44445190E+01  5.84966691E-02  1.69931316E+01
  37   37   28     Au   79  --   1.10724841E+02  7.35253929E+01  1.85022945E-03  1.89998721E+01
  38   38   29     Au   79  --   1.07562637E+02  7.53765088E+01 -3.33590492E-01  1.89654973E+01
  39   39   30     Au   79  --   1.10540218E+02  1.28138310E+02 -5.04236650E-03  1.90004561E+01
  40   40   31     Au   79  --   1.10759060E+02  8.13521665E+01 -1.45084904E-02  1.90092827E+01
  41   41   32     Au   79  --   1.10423230E+02  7.24688205E+01 -1.23962233E-02  1.89970158E+01
  42   42   33     Au   79  --   1.10613093E+02  7.74387253E+01 -4.30676619E-01  1.89635617E+01
  43   43   28     Au   79  --   1.10724841E+02  7.35253929E+01  1.84886836E-03  1.89998721E+01
  44   44   34     Au   79  --   1.07567137E+02  7.57075146E+01 -3.33627156E-01  1.89659549E+01
  45   45   33     Au   79  --   1.10613093E+02  7.74387253E+01 -4.30675352E-01  1.89635617E+01
  46   46   35     Au   79  --   1.10557195E+02  7.82654958E+01  3.39058202E-03  1.89972304E+01
  47   47   36     Au   79  --   1.10688929E+02  9.09671912E+01 -1.03245513E-02  1.89871462E+01
  48   48   32     Au   79  --   1.10423230E+02  7.24688205E+01 -1.23966535E-02  1.89970158E+01
------------------------------------------------------------------------------------------------
  Sum                            4.70761554E+03  2.61594577E+03  4.15595250E-08  8.28000004E+02
```

critic2 took 18.4 s, reading the grids included, with 16 threads (AMD EPYC).

| Element | Valence | Mean N | Hirshfeld charge (e) | Bader charge (e) |
| --- | --- | --- | --- | --- |
| Ge | 14 | 13.945 | +0.055 | +0.512 |
| Rh | 17 | 17.012 | -0.012 | -0.053 |
| Au | 19 | 18.987 | +0.013 | -0.029 |

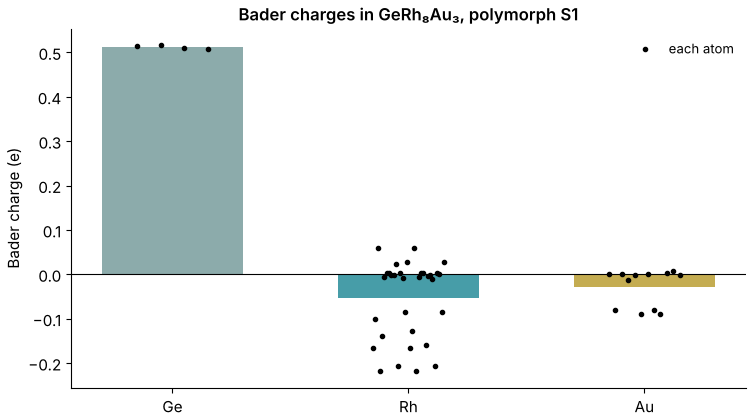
The Bader charge of each atom (dots) and each element's mean (bars).

Neighbours are pairs with no third atom in the sphere that they span, and within 1.2 times either atom's nearest distance, with each distance scaled by the two covalent radii. A contact with under a fifth of the density of the densest one between the same elements is left out, as is one whose line dips twice. Along each pair's straight line the density of all electrons was interpolated, and its least value found. That lies close to the bond critical point of an unbent bond. It is low where closed shells touch, and higher where electrons are shared. Its place divides the distance into two radii.

| Pair | Distance (Å) | In the cell | Least density (e/Å³) | First radius (Å) | Second radius (Å) |
| --- | --- | --- | --- | --- | --- |
| Rh1–Rh5 | 2.653 | 4 | 0.389 | 1.35 | 1.30 |
| Rh23–Rh3 | 2.654 | 4 | 0.394 | 1.33 | 1.33 |
| Rh16–Rh3 | 2.655 | 4 | 0.393 | 1.33 | 1.33 |
| Rh1–Rh17 | 2.656 | 4 | 0.389 | 1.35 | 1.30 |
| Rh15–Rh19 | 2.675 | 4 | 0.376 | 1.34 | 1.34 |
| Rh17–Rh4 | 2.676 | 4 | 0.379 | 1.34 | 1.34 |
| Rh21–Rh8 | 2.680 | 4 | 0.373 | 1.34 | 1.34 |
| Rh11–Rh8 | 2.686 | 4 | 0.373 | 1.34 | 1.34 |
| Rh10–Rh7 | 2.687 | 4 | 0.369 | 1.34 | 1.34 |
| Rh10–Rh14 | 2.687 | 4 | 0.368 | 1.34 | 1.34 |
| Rh11–Rh15 | 2.687 | 4 | 0.371 | 1.34 | 1.34 |
| Rh13–Rh18 | 2.687 | 4 | 0.370 | 1.34 | 1.34 |
| Rh12–Rh5 | 2.688 | 4 | 0.367 | 1.34 | 1.34 |
| Rh13–Rh9 | 2.688 | 4 | 0.368 | 1.34 | 1.34 |
| Rh13–Rh20 | 2.688 | 4 | 0.369 | 1.34 | 1.34 |
| Rh13–Rh7 | 2.689 | 4 | 0.368 | 1.34 | 1.34 |
| Rh22–Rh8 | 2.689 | 4 | 0.369 | 1.34 | 1.34 |
| Rh10–Rh18 | 2.690 | 4 | 0.367 | 1.34 | 1.34 |
| Rh6–Rh9 | 2.691 | 4 | 0.366 | 1.35 | 1.35 |
| Rh20–Rh6 | 2.691 | 4 | 0.366 | 1.35 | 1.35 |
| Rh10–Rh22 | 2.692 | 4 | 0.365 | 1.35 | 1.35 |
| Rh15–Rh21 | 2.693 | 4 | 0.359 | 1.35 | 1.35 |
| Rh14–Rh8 | 2.694 | 4 | 0.363 | 1.35 | 1.35 |
| Rh16–Rh6 | 2.695 | 4 | 0.365 | 1.35 | 1.35 |
| Rh23–Rh6 | 2.696 | 4 | 0.364 | 1.35 | 1.35 |
| Rh12–Rh19 | 2.699 | 4 | 0.359 | 1.35 | 1.35 |
| Rh1–Rh1 | 2.722 | 4 | 0.347 | 1.36 | 1.36 |
| Rh3–Rh3 | 2.722 | 4 | 0.346 | 1.36 | 1.36 |
| Rh4–Rh4 | 2.722 | 4 | 0.351 | 1.36 | 1.36 |
| Rh6–Rh6 | 2.722 | 4 | 0.350 | 1.36 | 1.36 |
| Rh8–Rh8 | 2.722 | 4 | 0.351 | 1.36 | 1.36 |
| Rh10–Rh10 | 2.722 | 4 | 0.351 | 1.36 | 1.36 |
| Rh11–Rh21 | 2.722 | 4 | 0.352 | 1.36 | 1.36 |
| Rh12–Rh12 | 2.722 | 4 | 0.349 | 1.36 | 1.36 |
| Rh13–Rh13 | 2.722 | 4 | 0.351 | 1.36 | 1.36 |
| Rh14–Rh22 | 2.722 | 4 | 0.351 | 1.36 | 1.36 |
| Rh15–Rh15 | 2.722 | 4 | 0.349 | 1.36 | 1.36 |
| Rh16–Rh23 | 2.722 | 4 | 0.352 | 1.36 | 1.36 |
| Rh18–Rh7 | 2.722 | 4 | 0.351 | 1.36 | 1.36 |
| Rh20–Rh9 | 2.722 | 4 | 0.351 | 1.36 | 1.36 |
| Rh2–Rh4 | 2.776 | 4 | 0.316 | 1.39 | 1.39 |
| Ge1–Rh4 | 2.569 | 4 | 0.399 | 1.18 | 1.39 |
| Ge4–Rh12 | 2.627 | 4 | 0.366 | 1.23 | 1.39 |
| Ge2–Rh4 | 2.643 | 4 | 0.353 | 1.24 | 1.40 |
| Ge3–Rh12 | 2.660 | 4 | 0.346 | 1.25 | 1.41 |
| Ge2–Rh1 | 2.689 | 4 | 0.321 | 1.29 | 1.40 |
| Ge3–Rh15 | 2.713 | 4 | 0.313 | 1.30 | 1.41 |
| Ge4–Rh1 | 2.715 | 4 | 0.307 | 1.30 | 1.41 |
| Ge2–Rh17 | 2.722 | 4 | 0.320 | 1.28 | 1.44 |
| Ge3–Rh19 | 2.722 | 4 | 0.317 | 1.28 | 1.44 |
| Ge4–Rh5 | 2.723 | 4 | 0.319 | 1.28 | 1.44 |
| Ge1–Rh2 | 2.738 | 4 | 0.307 | 1.31 | 1.42 |
| Au1–Au1 | 2.722 | 4 | 0.377 | 1.36 | 1.36 |
| Au2–Au7 | 2.722 | 4 | 0.380 | 1.36 | 1.36 |
| Au3–Au8 | 2.722 | 4 | 0.377 | 1.36 | 1.36 |
| Au5–Au5 | 2.722 | 4 | 0.377 | 1.36 | 1.36 |
| Au6–Au6 | 2.722 | 4 | 0.379 | 1.36 | 1.36 |
| Au4–Au9 | 2.724 | 4 | 0.376 | 1.36 | 1.36 |
| Au6–Au9 | 2.894 | 4 | 0.279 | 1.45 | 1.45 |
| Au1–Au4 | 2.898 | 4 | 0.275 | 1.45 | 1.45 |
| Au3–Au5 | 2.923 | 4 | 0.264 | 1.46 | 1.46 |
| Au1–Au8 | 2.924 | 4 | 0.263 | 1.46 | 1.46 |
| Au5–Au7 | 2.932 | 4 | 0.260 | 1.47 | 1.47 |
| Au2–Au5 | 2.933 | 4 | 0.260 | 1.47 | 1.47 |
| Au5–Au8 | 2.939 | 4 | 0.257 | 1.47 | 1.47 |
| Au1–Au3 | 2.940 | 4 | 0.256 | 1.47 | 1.47 |
| Au4–Au6 | 2.972 | 4 | 0.241 | 1.49 | 1.49 |
| Au1–Au9 | 2.977 | 4 | 0.241 | 1.49 | 1.49 |
| Rh2–Au6 | 2.821 | 4 | 0.298 | 1.38 | 1.44 |
| Rh3–Au2 | 2.835 | 4 | 0.292 | 1.39 | 1.45 |
| Rh3–Au7 | 2.836 | 4 | 0.291 | 1.39 | 1.45 |
| Ge1–Au6 | 3.046 | 4 | 0.194 | 1.43 | 1.61 |

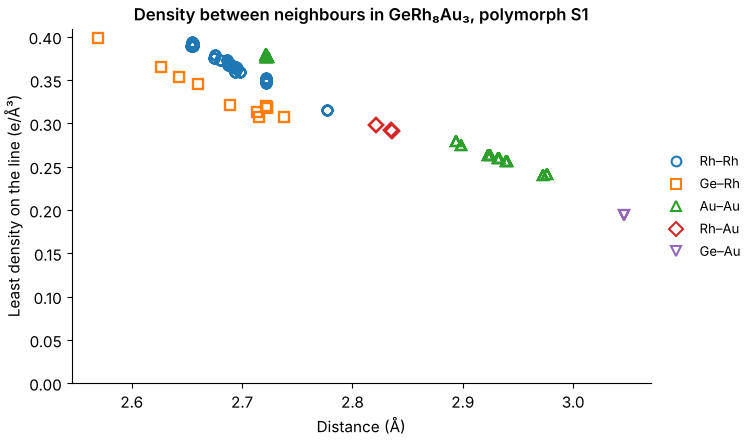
The least electron density on the straight line between each pair of neighbours, against their distance.

This is the density in e/Å³ along the densest contact of each pair of elements, against the share of the way from the first atom to the second.

| Share | Rh–Rh, 2.65 Å | Ge–Rh, 2.57 Å | Au–Au, 2.72 Å | Rh–Au, 2.82 Å | Ge–Au, 3.05 Å |
| --- | --- | --- | --- | --- | --- |
| 0.15 | 13.8 | 21.4 | 23 | 12.4 | 10.4 |
| 0.20 | 8.08 | 5.89 | 9.71 | 6.84 | 2.47 |
| 0.25 | 3.97 | 1.91 | 4.37 | 3.1 | 0.869 |
| 0.30 | 1.86 | 0.872 | 2.02 | 1.39 | 0.462 |
| 0.35 | 0.96 | 0.56 | 1.02 | 0.691 | 0.309 |
| 0.40 | 0.583 | 0.447 | 0.6 | 0.414 | 0.231 |
| 0.45 | 0.434 | 0.401 | 0.426 | 0.315 | 0.198 |
| 0.50 | 0.394 | 0.412 | 0.38 | 0.301 | 0.198 |
| 0.55 | 0.429 | 0.49 | 0.426 | 0.354 | 0.24 |
| 0.60 | 0.57 | 0.695 | 0.6 | 0.508 | 0.349 |
| 0.65 | 0.936 | 1.18 | 1.02 | 0.871 | 0.608 |
| 0.70 | 1.83 | 2.27 | 2.02 | 1.72 | 1.23 |
| 0.75 | 3.91 | 4.67 | 4.37 | 3.79 | 2.8 |
| 0.80 | 8.02 | 9 | 9.71 | 8.66 | 6.78 |
| 0.85 | 13.7 | 14.8 | 23 | 20.5 | 16.4 |

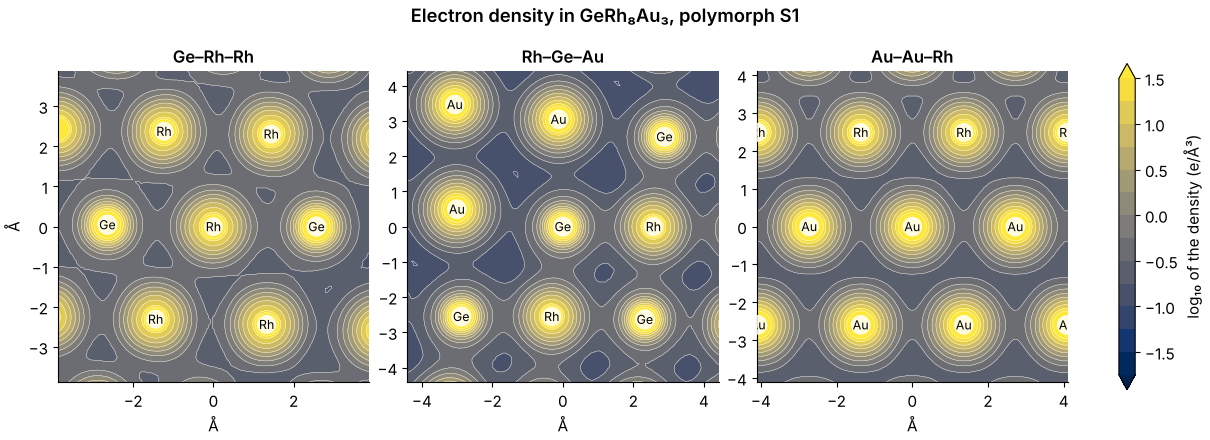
The density of all electrons in planes through Ge–Rh–Rh, Rh–Ge–Au and Au–Au–Rh, with contours a quarter of a decade apart. Atoms within 0.35 Å of a plane are labelled.

The electron localisation function, ELF, is near 1 where electrons pair, 0.5 in a uniform gas, and near 0 between closed shells. It was found from the smooth valence orbitals on a grid of 24×24×288 points, so it is only qualitative near a nucleus, and means nothing inside the cores. These are its values along the same lines.

| Share | Rh–Rh | Ge–Rh | Au–Au | Rh–Au | Ge–Au |
| --- | --- | --- | --- | --- | --- |
| 0.25 | 0.62 | 0.21 | 0.56 | 0.58 | 0.28 |
| 0.30 | 0.48 | 0.29 | 0.46 | 0.41 | 0.31 |
| 0.35 | 0.33 | 0.32 | 0.35 | 0.26 | 0.36 |
| 0.40 | 0.27 | 0.37 | 0.28 | 0.20 | 0.36 |
| 0.45 | 0.27 | 0.39 | 0.24 | 0.19 | 0.27 |
| 0.50 | 0.28 | 0.34 | 0.23 | 0.23 | 0.22 |
| 0.55 | 0.26 | 0.30 | 0.24 | 0.26 | 0.22 |
| 0.60 | 0.25 | 0.32 | 0.28 | 0.29 | 0.26 |
| 0.65 | 0.31 | 0.42 | 0.35 | 0.35 | 0.32 |
| 0.70 | 0.46 | 0.56 | 0.46 | 0.44 | 0.42 |
| 0.75 | 0.61 | 0.67 | 0.56 | 0.54 | 0.53 |

| Pair | Mean ELF where the density is least |
| --- | --- |
| Rh–Rh | 0.27 |
| Ge–Rh | 0.35 |
| Au–Au | 0.20 |
| Rh–Au | 0.21 |
| Ge–Au | 0.24 |

Its maxima above 0.6 that lie over 0.45 Å from every nucleus mark bonding pairs, lone pairs, or the closed outer shell of an anion or a cation. One this close to a heavy atom can lie inside its core. In a void with almost no density the function is unreliable. This is the highest beside each site.

| Nearest site | ELF | Fractional position | Distance (Å) | Next nearest | Its distance (Å) |
| --- | --- | --- | --- | --- | --- |
| Rh17 | 0.75 | 0.375 0.625 0.257 | 0.55 | Rh4 | 2.32 |
| Rh5 | 0.74 | 0.833 0.167 0.358 | 0.54 | Rh12 | 2.31 |
| Rh19 | 0.74 | 0.792 0.208 0.438 | 0.53 | Rh15 | 2.31 |
| Rh4 | 0.74 | 0.750 0.625 0.229 | 0.52 | Rh17 | 2.33 |
| Rh12 | 0.73 | 0.167 0.208 0.385 | 0.55 | Rh5 | 2.30 |
| Rh2 | 0.72 | 0.417 0.583 0.198 | 0.54 | Rh4 | 2.38 |
| Rh1 | 0.72 | 0.708 0.667 0.309 | 0.53 | Ge4 | 2.31 |
| Rh23 | 0.72 | 0.583 0.417 0.837 | 0.56 | Rh3 | 2.30 |
| Rh11 | 0.72 | 0.250 0.750 0.517 | 0.56 | Rh8 | 2.31 |
| Rh15 | 0.72 | 0.125 0.250 0.465 | 0.55 | Rh19 | 2.29 |
| Rh16 | 0.72 | 0.083 0.917 0.837 | 0.57 | Rh3 | 2.30 |
| Rh18 | 0.71 | 0.667 0.333 0.677 | 0.56 | Rh13 | 2.31 |
| Rh7 | 0.71 | 0.167 0.833 0.677 | 0.57 | Rh13 | 2.31 |
| Rh21 | 0.71 | 0.750 0.250 0.517 | 0.55 | Rh8 | 2.31 |
| Rh6 | 0.71 | 0.750 0.875 0.785 | 0.55 | Rh6 | 2.31 |
| Rh13 | 0.71 | 0.667 0.833 0.694 | 0.50 | Rh18 | 2.33 |
| Rh8 | 0.71 | 0.250 0.250 0.535 | 0.51 | Rh21 | 2.30 |
| Rh3 | 0.71 | 0.083 0.458 0.875 | 0.55 | Au2 | 2.41 |
| Rh10 | 0.71 | 0.708 0.792 0.615 | 0.51 | Rh14 | 2.32 |
| Rh22 | 0.71 | 0.708 0.292 0.597 | 0.56 | Rh10 | 2.31 |
| Rh9 | 0.71 | 0.000 0.875 0.743 | 0.50 | Rh13 | 2.29 |
| Rh20 | 0.71 | 0.500 0.375 0.743 | 0.50 | Rh13 | 2.29 |
| Rh14 | 0.71 | 0.208 0.792 0.597 | 0.56 | Rh10 | 2.31 |
| Au6 | 0.64 | 0.417 0.208 0.142 | 0.53 | Au6 | 2.34 |
| Au9 | 0.64 | 0.583 0.542 0.097 | 0.51 | Au4 | 2.37 |
| Au8 | 0.64 | 0.500 0.375 0.003 | 0.49 | Au3 | 2.40 |
| Au4 | 0.64 | 0.958 0.917 0.094 | 0.50 | Au9 | 2.38 |
| Au3 | 0.64 | 0.000 0.875 0.003 | 0.50 | Au8 | 2.40 |
| Au7 | 0.64 | 0.542 0.583 0.910 | 0.50 | Au2 | 2.39 |
| Au2 | 0.64 | 0.042 0.083 0.910 | 0.50 | Au7 | 2.39 |
| Au1 | 0.63 | 0.375 0.042 0.056 | 0.50 | Au4 | 2.41 |
| Au5 | 0.63 | 0.625 0.958 0.948 | 0.50 | Au2 | 2.44 |

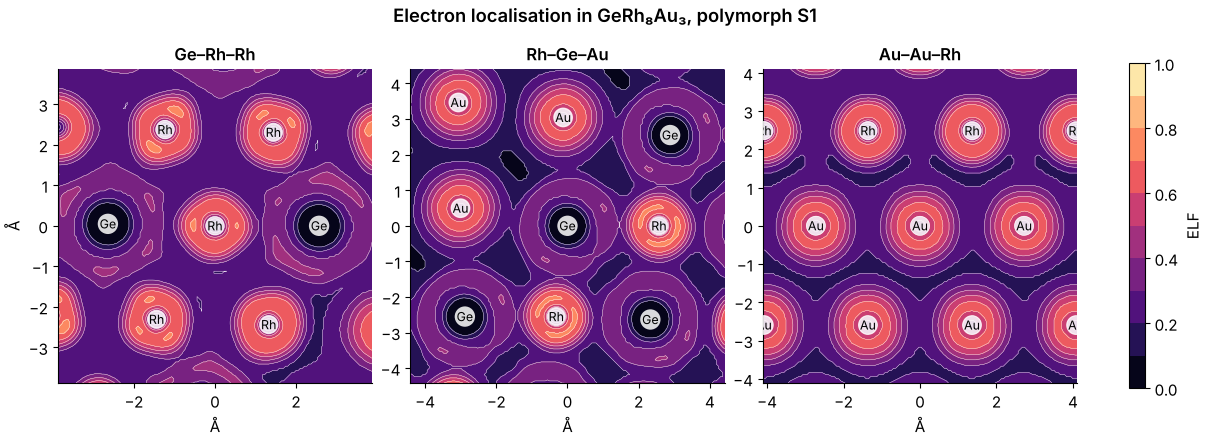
The electron localisation function of the valence electrons in planes through Ge–Rh–Rh, Rh–Ge–Au and Au–Au–Rh. Atoms within 0.35 Å of a plane are labelled, and values inside their cores mean nothing. Any specks or ragged edges where the density is low are numerical noise.

VASP averages an electron's electrostatic energy in the smooth density over a small sphere round each nucleus. Between atoms of one element, a lower energy tends to bind the core electrons more tightly. It isn't a core level, which also feels exchange and correlation, and the true shape of the atom's own shells inside its sphere. So calculated core levels can split by more or less. These are VASP's values in eV, with the atoms in order of atomic number.

```
 average (electrostatic) potential at core
       1 -29.9639       2 -30.0031       3 -29.9193       4 -29.9231       5 -95.6153
       6 -95.1333       7 -95.5806       8 -95.6224       9 -95.6020      10 -95.9523
      11 -95.9789      12 -96.0039      13 -95.9542      14 -95.9548      15 -96.0591
      16 -95.5975      17 -95.9793      18 -95.9375      19 -95.7368      20 -96.0603
      21 -95.6153      22 -95.7443      23 -95.5806      24 -95.6224      25 -95.9523
      26 -95.9782      27 -96.0039      28 -95.4851      29 -95.9550      30 -95.9548
      31 -95.8545      32 -95.5975      33 -95.9793      34 -95.9791      35 -95.7368
      36 -96.0626      37 -90.2909      38 -90.2845      39 -90.2882      40 -90.1805
      41 -90.2871      42 -90.3398      43 -90.2909      44 -90.2765      45 -90.3398
      46 -90.3211      47 -90.4197      48 -90.2871
```

| Site | Energy at the core (eV) | Below the element's mean (eV) | Madelung potential of the Bader charges (V) |
| --- | --- | --- | --- |
| Ge1 | -29.964 | +0.01 | -3.34 |
| Ge2 | -30.003 | +0.05 | -2.96 |
| Ge3 | -29.919 | -0.03 | -3.01 |
| Ge4 | -29.923 | -0.03 | -3.02 |
| Rh1 | -95.615 | -0.19 | +3.01 |
| Rh2 | -95.133 | -0.68 | +1.79 |
| Rh3 | -95.581 | -0.23 | -0.48 |
| Rh4 | -95.622 | -0.19 | +3.35 |
| Rh5 | -95.602 | -0.21 | +2.51 |
| Rh6 | -95.952 | +0.14 | +1.25 |
| Rh7 | -95.979 | +0.17 | +0.80 |
| Rh8 | -96.004 | +0.20 | +0.36 |
| Rh9 | -95.954 | +0.15 | +1.04 |
| Rh10 | -95.955 | +0.15 | +0.64 |
| Rh11 | -96.059 | +0.25 | +0.04 |
| Rh12 | -95.597 | -0.21 | +3.06 |
| Rh13 | -95.979 | +0.17 | +0.92 |
| Rh14 | -95.938 | +0.13 | +0.54 |
| Rh15 | -95.737 | -0.07 | +1.53 |
| Rh16 | -96.060 | +0.25 | +0.97 |
| Rh17 | -95.744 | -0.06 | +2.54 |
| Rh18 | -95.978 | +0.17 | +0.79 |
| Rh19 | -95.485 | -0.32 | +2.66 |
| Rh20 | -95.955 | +0.15 | +1.04 |
| Rh21 | -95.855 | +0.05 | +0.29 |
| Rh22 | -95.979 | +0.17 | – |
| Rh23 | -96.063 | +0.25 | +0.96 |
| Au1 | -90.291 | -0.01 | – |
| Au2 | -90.284 | -0.02 | -1.56 |
| Au3 | -90.288 | -0.01 | – |
| Au4 | -90.180 | -0.12 | -2.39 |
| Au5 | -90.287 | -0.01 | -3.02 |
| Au6 | -90.340 | +0.04 | -0.42 |
| Au7 | -90.276 | -0.02 | -1.56 |
| Au8 | -90.321 | +0.02 | -2.88 |
| Au9 | -90.420 | +0.12 | -2.57 |

The Madelung potentials are Ewald sums over point charges at the other nuclei. A higher one binds electrons more tightly, but it leaves out the atom's own charge and the shapes of its neighbours, so it need not follow small shifts. Their energy, E = ½ Σ qV, is -0.12 eV per atom with the Bader charges.
